# Powder patterns and thermal motion: Yb8Sm4Eu15, polymorph F3

DFT here is VASP in r²SCAN+rVV10.

Yb8Sm4Eu15 is treated as an alloy, with no charges.

The phonons here are calculated in the learned interatomic potential that was used for the structure search.

A powder pattern is how a laboratory would recognise the phase. The lines' places follow from the cell by Bragg's law, λ = 2d sin θ, and their strengths from the structure factor F = Σ f·exp(−2π² g·U·g)·exp(2πi g·r), summed over the atoms. Here g is the reciprocal vector of length 1/d, r an atom's place, U its tensor of mean square displacements, and f its scattering strength. For X-rays f starts at the atomic number and falls with sin θ/λ, and for neutrons it's a fixed length, which doesn't grow with the atomic number. Both come from standard tables for neutral, natural atoms. The wavelength is set to λ = 1.5406 Å (copper Kα₁) throughout.

Polymorph F3 is an ensemble of orderings. Patterns were simulated for ordering F3-333 (P1, 54 atoms), ordering F3-596 (P1, 54 atoms) and ordering F3-866 (P1, 54 atoms), which stand for 64%, 23% and 12% of its weight at 300 K, each for itself and for any uncalculated orderings that are assigned to it. The drawn pattern is their sum with those weights. Each is a periodic ordering, so disorder within a crystal isn't included.

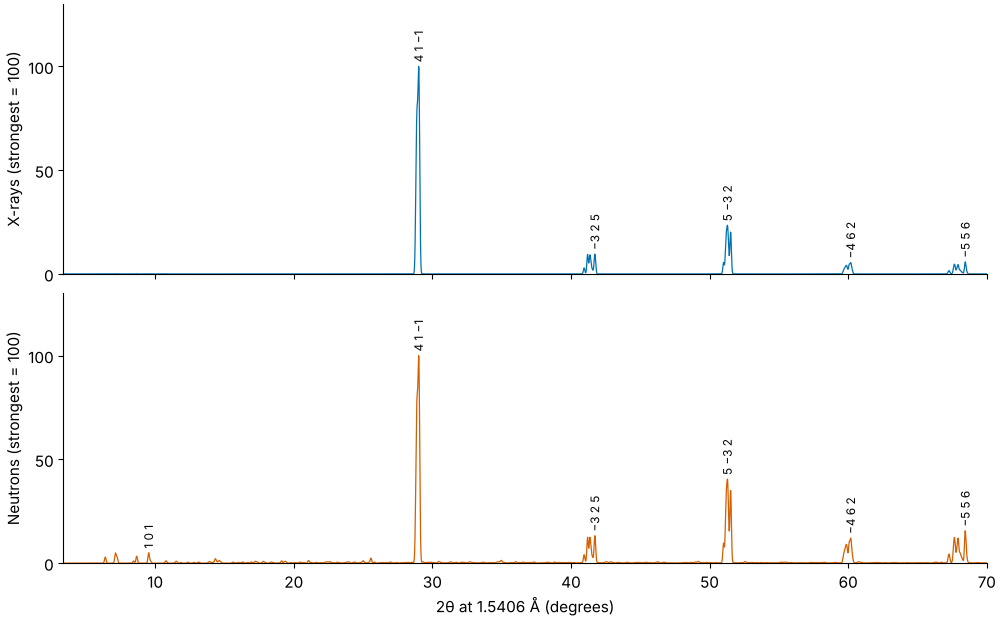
The calculated powder pattern of ordering F3-333, ordering F3-596 and ordering F3-866, added by their weights as separate crystallites, for X-rays (top) and neutrons (bottom). Lines are given a full width of 0.12°, and some strong peaks are labelled, in the conventional cell of ordering F3-333, by the reflection that adds the most at their top.

## Ordering F3-333

The static cell, in P1 and unrelaxed in DFT, has a = 12.844, b = 13.028 and c = 14.246 Å, with α = 75.3°, β = 85.6° and γ = 73.7°. The thermal strain comes from the learned potential's phonons in twelve strained cells. To first order it is the elastic compliance times Σ E·γ/V, where E is a mode's energy with its zero-point part, γ its Grüneisen tensor and V the volume. At 300 K that gives 0.53%, 0.48% and 0.05% along a, b and c. The cell then has a = 12.912, b = 13.091 and c = 14.253 Å, with α = 75.3°, β = 85.0° and γ = 73.3°, which is 0.9% larger in volume. The fractional coordinates are left as the static cell's.

### Thermal motion

An atom of mass m has U = Σ E·e·e*/(m·ω²), averaged over the mesh's wave vectors and summed over the branches, where E is a mode's energy with its zero-point part and e the atom's part of its eigenvector. These come from the learned potential's harmonic phonons, on a mesh of 6×8×6. A finite mesh misses a little of the longest waves' motion. At 300 K the distinct sites have the following, in Å², with B = 8π²U for the mean.

| Element and Wyckoff letter | x | y | z | Least U | Middle | Greatest | Mean U | B |
| --- | --- | --- | --- | --- | --- | --- | --- | --- |
| Eu a | 0.8333 | 0.8342 | 0.1662 | 0.0237 | 0.0247 | 0.0264 | 0.0250 | 1.97 |
| Eu a | 0.2411 | 0.1299 | 0.0925 | 0.0245 | 0.0253 | 0.0273 | 0.0257 | 2.03 |
| Eu a | 0.5368 | 0.9803 | 0.1293 | 0.0248 | 0.0270 | 0.0290 | 0.0269 | 2.13 |
| Yb a | 0.9990 | 0.0002 | 0.9992 | 0.0250 | 0.0289 | 0.0314 | 0.0284 | 2.25 |
| Eu a | 0.9450 | 0.2763 | 0.0558 | 0.0238 | 0.0255 | 0.0267 | 0.0253 | 2.00 |
| Yb a | 0.7808 | 0.1107 | 0.2233 | 0.0248 | 0.0288 | 0.0305 | 0.0280 | 2.21 |
| Yb a | 0.7040 | 0.1480 | 0.9644 | 0.0265 | 0.0295 | 0.0315 | 0.0292 | 2.30 |
| Eu a | 0.0748 | 0.9622 | 0.2566 | 0.0240 | 0.0251 | 0.0271 | 0.0254 | 2.01 |
| Eu a | 0.5916 | 0.7039 | 0.0733 | 0.0237 | 0.0242 | 0.0273 | 0.0251 | 1.98 |
| Eu a | 0.7410 | 0.6299 | 0.5911 | 0.0232 | 0.0245 | 0.0260 | 0.0246 | 1.94 |
| Sm a | 0.4616 | 0.0199 | 0.8695 | 0.0247 | 0.0270 | 0.0322 | 0.0280 | 2.21 |
| Eu a | 0.0368 | 0.4818 | 0.6309 | 0.0243 | 0.0252 | 0.0256 | 0.0250 | 1.97 |
| Eu a | 0.1124 | 0.4436 | 0.8897 | 0.0232 | 0.0250 | 0.0264 | 0.0249 | 1.96 |
| Yb a | 0.6650 | 0.6674 | 0.3323 | 0.0243 | 0.0264 | 0.0278 | 0.0262 | 2.07 |
| Yb a | 0.4445 | 0.7787 | 0.5538 | 0.0239 | 0.0257 | 0.0295 | 0.0264 | 2.08 |
| Eu a | 0.0556 | 0.7229 | 0.9432 | 0.0230 | 0.0252 | 0.0281 | 0.0254 | 2.01 |
| Eu a | 0.8526 | 0.0748 | 0.4819 | 0.0230 | 0.0250 | 0.0276 | 0.0252 | 1.99 |
| Yb a | 0.6850 | 0.9078 | 0.6471 | 0.0246 | 0.0272 | 0.0306 | 0.0275 | 2.17 |
| Eu a | 0.8154 | 0.5928 | 0.8501 | 0.0229 | 0.0261 | 0.0285 | 0.0259 | 2.04 |
| Yb a | 0.9249 | 0.0370 | 0.7411 | 0.0258 | 0.0271 | 0.0321 | 0.0283 | 2.24 |
| Yb a | 0.2216 | 0.8906 | 0.7759 | 0.0233 | 0.0272 | 0.0291 | 0.0265 | 2.10 |
| Yb a | 0.2037 | 0.6471 | 0.4626 | 0.0242 | 0.0263 | 0.0277 | 0.0260 | 2.06 |
| Eu a | 0.9817 | 0.7602 | 0.6838 | 0.0240 | 0.0257 | 0.0293 | 0.0263 | 2.08 |
| Yb a | 0.5753 | 0.4630 | 0.7600 | 0.0249 | 0.0258 | 0.0282 | 0.0263 | 2.08 |
| Eu a | 0.0928 | 0.2032 | 0.5752 | 0.0242 | 0.0246 | 0.0262 | 0.0250 | 1.97 |
| Eu a | 0.9624 | 0.5180 | 0.3711 | 0.0247 | 0.0255 | 0.0266 | 0.0256 | 2.02 |
| Eu a | 0.8887 | 0.5552 | 0.1107 | 0.0243 | 0.0251 | 0.0273 | 0.0255 | 2.02 |
| Eu a | 0.3690 | 0.8139 | 0.2951 | 0.0235 | 0.0239 | 0.0268 | 0.0247 | 1.95 |
| Eu a | 0.1297 | 0.6848 | 0.2029 | 0.0234 | 0.0243 | 0.0255 | 0.0244 | 1.93 |
| Eu a | 0.3332 | 0.3324 | 0.6682 | 0.0240 | 0.0250 | 0.0266 | 0.0252 | 1.99 |
| Eu a | 0.5572 | 0.2207 | 0.4460 | 0.0234 | 0.0244 | 0.0301 | 0.0260 | 2.05 |
| Sm a | 0.3526 | 0.5745 | 0.9815 | 0.0262 | 0.0268 | 0.0277 | 0.0269 | 2.12 |
| Sm a | 0.1862 | 0.4069 | 0.1492 | 0.0264 | 0.0291 | 0.0308 | 0.0288 | 2.27 |
| Sm a | 0.3160 | 0.0907 | 0.3519 | 0.0255 | 0.0262 | 0.0319 | 0.0279 | 2.20 |
| Yb a | 0.4261 | 0.5364 | 0.2411 | 0.0243 | 0.0269 | 0.0288 | 0.0267 | 2.11 |
| Eu a | 0.7230 | 0.3881 | 0.2800 | 0.0238 | 0.0247 | 0.0252 | 0.0246 | 1.94 |
| Eu a | 0.7963 | 0.3509 | 0.5388 | 0.0245 | 0.0258 | 0.0271 | 0.0258 | 2.04 |
| Eu a | 0.6126 | 0.9445 | 0.3875 | 0.0242 | 0.0248 | 0.0270 | 0.0253 | 2.00 |
| Sm a | 0.4839 | 0.2580 | 0.1865 | 0.0268 | 0.0290 | 0.0297 | 0.0285 | 2.25 |
| Eu a | 0.9085 | 0.7978 | 0.4251 | 0.0249 | 0.0252 | 0.0268 | 0.0256 | 2.03 |
| Yb a | 0.7582 | 0.8705 | 0.9069 | 0.0245 | 0.0280 | 0.0287 | 0.0271 | 2.14 |
| Yb a | 0.3888 | 0.0557 | 0.6104 | 0.0266 | 0.0275 | 0.0310 | 0.0284 | 2.24 |
| Eu a | 0.8710 | 0.3138 | 0.7969 | 0.0241 | 0.0256 | 0.0278 | 0.0258 | 2.04 |
| Sm a | 0.6298 | 0.1852 | 0.7045 | 0.0255 | 0.0279 | 0.0304 | 0.0279 | 2.21 |
| Eu a | 0.5003 | 0.4992 | 0.5003 | 0.0224 | 0.0244 | 0.0256 | 0.0242 | 1.91 |
| Yb a | 0.6497 | 0.4264 | 0.0196 | 0.0251 | 0.0288 | 0.0298 | 0.0279 | 2.20 |
| Eu a | 0.2782 | 0.6123 | 0.7215 | 0.0232 | 0.0244 | 0.0280 | 0.0252 | 1.99 |
| Eu a | 0.2948 | 0.8529 | 0.0356 | 0.0240 | 0.0252 | 0.0262 | 0.0251 | 1.98 |
| Sm a | 0.5181 | 0.7418 | 0.8134 | 0.0236 | 0.0257 | 0.0302 | 0.0265 | 2.09 |
| Sm a | 0.4084 | 0.2967 | 0.9272 | 0.0255 | 0.0267 | 0.0297 | 0.0273 | 2.15 |
| Eu a | 0.2609 | 0.3683 | 0.4084 | 0.0237 | 0.0247 | 0.0254 | 0.0246 | 1.94 |
| Yb a | 0.1653 | 0.1660 | 0.8345 | 0.0250 | 0.0273 | 0.0303 | 0.0275 | 2.17 |
| Yb a | 0.1478 | 0.9257 | 0.5164 | 0.0244 | 0.0272 | 0.0291 | 0.0269 | 2.12 |
| Eu a | 0.0198 | 0.2386 | 0.3150 | 0.0240 | 0.0245 | 0.0272 | 0.0253 | 1.99 |

| T (K) | Mean U of Eu | Mean U of Yb | Mean U of Sm |
| --- | --- | --- | --- |
| 0 | 0.0022 | 0.0021 | 0.0023 |
| 100 | 0.0087 | 0.0093 | 0.0095 |
| 200 | 0.0169 | 0.0183 | 0.0186 |
| 300 | 0.0253 | 0.0273 | 0.0277 |
| 400 | 0.0337 | 0.0364 | 0.0369 |
| 600 | 0.0505 | 0.0545 | 0.0553 |
| 900 | 0.0756 | 0.0818 | 0.0829 |

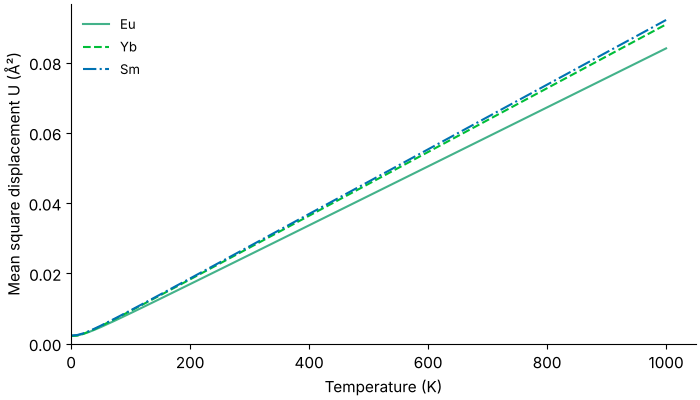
The harmonic mean square displacement along one direction in ordering F3-333, averaged over directions and over each element's atoms. What remains at 0 K is zero-point motion.

### The strongest X-ray line, worked through

For 3 0 3, d = 3.0925 Å, so 2θ = 28.85° and sin θ/λ = 0.1617 per Å. Each element's sum is over its atoms in the calculated cell of 54, and holds their phases and thermal factors.

| Element | f (electrons) | Sum, real part | Imaginary part |
| --- | --- | --- | --- |
| Eu | 54.42 | 28.473 | 0.106 |
| Yb | 61.91 | 15.104 | −0.092 |
| Sm | 53.36 | 7.552 | 0.126 |

Adding f times each sum gives |F| = 2887.8 electrons. The line's strength is |F|² times the number of equivalent reflections, 2, times the Lorentz and polarisation factor (1 + cos²2θ)/(sin²θ·cos θ) = 29.4. Neutrons have the same form without the factor 1 + cos²2θ.

### Lines

From 2θ = 3.1° to 70°, 96 distinct reflections reach 1% of the strongest for X-rays or for neutrons. Reflections that overlap are listed apart.

| h k l | d (Å) | 2θ (°) | Equivalents | X-ray F (electrons) | X-ray strength (strongest = 100) | Neutron F (fm) | Neutron strength (strongest = 100) |
| --- | --- | --- | --- | --- | --- | --- | --- |
| 0 0 1 | 13.7866 | 6.41 | 2 | 23.1 | 0.1 | 23.9 | 6.9 |
| 1 0 0 | 12.3650 | 7.14 | 2 | 14.1 | 0.0 | 34.7 | 11.7 |
| 0 1 0 | 12.1738 | 7.26 | 2 | 39.6 | 0.3 | 33.6 | 10.7 |
| 0 1 1 | 10.4491 | 8.46 | 2 | 7.8 | 0.0 | 21.6 | 3.2 |
| 1 1 0 | 10.1920 | 8.67 | 2 | 45.5 | 0.3 | 42.9 | 12.2 |
| 1 0 1 | 9.2774 | 9.53 | 2 | 41.3 | 0.2 | 58.8 | 19.0 |
| 1 1 1 | 9.1844 | 9.62 | 2 | 22.1 | 0.1 | 18.5 | 1.8 |
| 1 0 −1 | 9.1344 | 9.67 | 2 | 19.0 | 0.0 | 14.7 | 1.2 |
| 0 1 −1 | 8.2037 | 10.78 | 2 | 53.8 | 0.3 | 32.8 | 4.6 |
| 1 −1 0 | 7.6811 | 11.51 | 2 | 22.5 | 0.0 | 17.7 | 1.2 |
| −1 1 1 | 7.1531 | 12.36 | 2 | 8.8 | 0.0 | 24.4 | 1.9 |
| 0 1 2 | 6.7278 | 13.15 | 2 | 9.3 | 0.0 | 27.5 | 2.2 |
| 1 1 2 | 6.3751 | 13.88 | 2 | 9.0 | 0.0 | 23.4 | 1.4 |
| 1 −1 1 | 6.3402 | 13.96 | 2 | 32.6 | 0.1 | 22.9 | 1.4 |
| 2 0 0 | 6.1825 | 14.31 | 2 | 32.9 | 0.1 | 34.6 | 2.9 |
| 0 2 0 | 6.0869 | 14.54 | 2 | 29.1 | 0.0 | 27.2 | 1.8 |
| 1 0 2 | 6.0613 | 14.60 | 2 | 10.0 | 0.0 | 27.9 | 1.8 |
| 2 1 1 | 6.0158 | 14.71 | 2 | 21.7 | 0.0 | 26.6 | 1.6 |
| 2 0 1 | 5.6744 | 15.60 | 2 | 11.2 | 0.0 | 27.9 | 1.6 |
| −1 1 2 | 5.5333 | 16.00 | 2 | 36.2 | 0.1 | 28.2 | 1.6 |
| 2 1 −1 | 5.4181 | 16.35 | 2 | 33.1 | 0.0 | 34.5 | 2.2 |
| 1 2 2 | 5.3084 | 16.69 | 2 | 8.2 | 0.0 | 27.3 | 1.3 |
| 2 2 1 | 5.1501 | 17.20 | 2 | 33.3 | 0.0 | 32.7 | 1.8 |
| 0 2 −1 | 5.1332 | 17.26 | 2 | 34.9 | 0.0 | 33.2 | 1.9 |
| 2 2 0 | 5.0960 | 17.39 | 2 | 29.0 | 0.0 | 26.7 | 1.2 |
| 1 −2 0 | 4.9475 | 17.91 | 2 | 13.1 | 0.0 | 25.3 | 1.0 |
| −2 1 1 | 4.8218 | 18.39 | 2 | 29.7 | 0.0 | 26.9 | 1.1 |
| 1 −1 2 | 4.8042 | 18.45 | 2 | 23.5 | 0.0 | 28.0 | 1.2 |
| 2 0 2 | 4.6387 | 19.12 | 2 | 40.2 | 0.0 | 57.6 | 4.6 |
| 2 2 2 | 4.5922 | 19.31 | 2 | 33.5 | 0.0 | 27.3 | 1.0 |
| 2 0 −2 | 4.5672 | 19.42 | 2 | 23.1 | 0.0 | 27.5 | 1.0 |
| 1 0 3 | 4.3298 | 20.50 | 2 | 35.0 | 0.0 | 34.3 | 1.4 |
| 1 0 −3 | 4.2858 | 20.71 | 2 | 54.8 | 0.1 | 32.5 | 1.2 |
| 1 3 0 | 4.2151 | 21.06 | 2 | 33.4 | 0.0 | 40.6 | 1.9 |
| −1 1 3 | 4.2145 | 21.06 | 2 | 34.1 | 0.0 | 32.6 | 1.2 |
| −2 1 2 | 4.2141 | 21.06 | 2 | 34.9 | 0.0 | 32.9 | 1.2 |
| 0 3 1 | 4.1725 | 21.28 | 2 | 28.9 | 0.0 | 33.3 | 1.2 |
| 2 3 1 | 4.0400 | 21.98 | 2 | 52.5 | 0.1 | 31.6 | 1.1 |
| 3 1 −1 | 3.9750 | 22.35 | 2 | 15.0 | 0.0 | 32.3 | 1.1 |
| 3 0 −1 | 3.9321 | 22.59 | 2 | 29.1 | 0.0 | 39.7 | 1.6 |
| 0 3 3 | 3.4830 | 25.55 | 2 | 46.1 | 0.0 | 57.0 | 2.6 |
| 3 1 −2 | 3.4821 | 25.56 | 2 | 45.7 | 0.0 | 57.6 | 2.6 |
| −1 3 2 | 3.4802 | 25.58 | 2 | 35.9 | 0.0 | 56.2 | 2.5 |
| 2 1 −3 | 3.4797 | 25.58 | 2 | 35.8 | 0.0 | 55.6 | 2.4 |
| 0 0 4 | 3.4467 | 25.83 | 2 | 50.7 | 0.0 | 41.7 | 1.3 |
| 0 2 4 | 3.3639 | 26.48 | 2 | 24.6 | 0.0 | 39.0 | 1.1 |
| 2 −1 3 | 3.2439 | 27.47 | 2 | 21.1 | 0.0 | 38.3 | 1.0 |
| 3 0 3 | 3.0925 | 28.85 | 2 | 2887.8 | 100.0 | 399.4 | 100.0 |
| 2 4 0 | 3.0885 | 28.88 | 2 | 2887.1 | 99.7 | 399.4 | 99.8 |
| 1 3 4 | 3.0783 | 28.98 | 2 | 2883.8 | 98.7 | 399.2 | 99.0 |
| 4 1 −1 | 3.0774 | 28.99 | 2 | 2883.6 | 98.7 | 399.1 | 98.9 |
| −2 3 1 | 3.0724 | 29.04 | 2 | 2882.9 | 98.3 | 399.3 | 98.7 |
| 1 1 −4 | 3.0724 | 29.04 | 2 | 2882.8 | 98.2 | 399.3 | 98.7 |
| −3 2 1 | 3.0438 | 29.32 | 2 | 48.3 | 0.0 | 41.4 | 1.0 |
| 3 4 1 | 2.9335 | 30.45 | 2 | 32.2 | 0.0 | 54.2 | 1.7 |
| 1 4 −1 | 2.9273 | 30.51 | 2 | 51.6 | 0.0 | 57.2 | 1.8 |
| 4 4 2 | 2.5751 | 34.81 | 2 | 48.9 | 0.0 | 56.0 | 1.4 |
| 0 4 −2 | 2.5666 | 34.93 | 2 | 30.5 | 0.0 | 53.2 | 1.2 |
| 2 3 5 | 2.5660 | 34.94 | 2 | 36.1 | 0.0 | 54.1 | 1.3 |
| 5 1 0 | 2.5653 | 34.95 | 2 | 35.7 | 0.0 | 53.4 | 1.2 |
| 0 1 −5 | 2.5605 | 35.02 | 2 | 44.9 | 0.0 | 55.5 | 1.3 |
| 3 −3 0 | 2.5604 | 35.02 | 2 | 45.1 | 0.0 | 54.9 | 1.3 |
| 4 0 4 | 2.3194 | 38.79 | 2 | 39.6 | 0.0 | 53.4 | 1.0 |
| 5 4 3 | 2.1892 | 41.20 | 2 | 2516.6 | 34.9 | 377.8 | 46.4 |
| 1 −4 3 | 2.1814 | 41.36 | 2 | 2514.3 | 34.5 | 378.4 | 46.3 |
| −3 2 5 | 2.1637 | 41.71 | 2 | 2503.1 | 33.6 | 377.5 | 45.3 |
| 4 3 7 | 1.7838 | 51.17 | 2 | 2221.0 | 16.7 | 357.6 | 28.6 |
| 7 1 2 | 1.7835 | 51.18 | 2 | 2220.8 | 16.6 | 357.6 | 28.6 |
| 3 7 4 | 1.7823 | 51.21 | 2 | 2220.3 | 16.6 | 357.7 | 28.6 |
| 6 5 −1 | 1.7820 | 51.22 | 2 | 2219.9 | 16.6 | 357.7 | 28.6 |
| 2 −1 7 | 1.7806 | 51.27 | 2 | 2219.6 | 16.6 | 358.0 | 28.6 |
| 5 −3 2 | 1.7804 | 51.27 | 2 | 2219.7 | 16.6 | 358.0 | 28.6 |
| 0 7 1 | 1.7791 | 51.31 | 2 | 2219.1 | 16.5 | 358.1 | 28.6 |
| 3 5 −4 | 1.7789 | 51.32 | 2 | 2218.7 | 16.5 | 358.1 | 28.6 |
| 0 2 8 | 1.7730 | 51.50 | 2 | 2212.7 | 16.3 | 357.3 | 28.3 |
| −6 2 2 | 1.7727 | 51.51 | 2 | 2212.6 | 16.3 | 357.3 | 28.3 |
| −1 6 5 | 1.7723 | 51.52 | 2 | 2212.5 | 16.3 | 357.4 | 28.3 |
| 5 2 −5 | 1.7719 | 51.54 | 2 | 2212.0 | 16.3 | 357.4 | 28.3 |
| 6 0 6 | 1.5462 | 59.76 | 2 | 1983.1 | 9.3 | 338.8 | 20.1 |
| 4 8 0 | 1.5443 | 59.84 | 2 | 1981.9 | 9.3 | 339.0 | 20.1 |
| 2 6 8 | 1.5391 | 60.06 | 2 | 1975.1 | 9.2 | 338.1 | 19.9 |
| 8 2 −2 | 1.5387 | 60.08 | 2 | 1974.7 | 9.2 | 338.1 | 19.8 |
| −4 6 2 | 1.5362 | 60.19 | 2 | 1973.9 | 9.1 | 338.6 | 19.9 |
| 2 2 −8 | 1.5362 | 60.19 | 2 | 1973.5 | 9.1 | 338.6 | 19.9 |
| 8 4 6 | 1.3846 | 67.60 | 2 | 1783.3 | 5.8 | 320.3 | 15.0 |
| 7 8 3 | 1.3836 | 67.66 | 2 | 1782.6 | 5.8 | 320.5 | 15.0 |
| 6 7 7 | 1.3831 | 67.69 | 2 | 1781.5 | 5.7 | 320.2 | 15.0 |
| 9 5 2 | 1.3828 | 67.70 | 2 | 1781.2 | 5.7 | 320.2 | 15.0 |
| 4 −4 6 | 1.3807 | 67.82 | 2 | 1781.4 | 5.7 | 321.3 | 15.1 |
| 1 8 −3 | 1.3796 | 67.88 | 2 | 1780.7 | 5.7 | 321.5 | 15.1 |
| 3 −7 2 | 1.3785 | 67.94 | 2 | 1779.3 | 5.7 | 321.3 | 15.0 |
| 0 5 −7 | 1.3785 | 67.94 | 2 | 1779.1 | 5.7 | 321.3 | 15.0 |
| −2 5 9 | 1.3701 | 68.42 | 2 | 1766.8 | 5.5 | 319.6 | 14.7 |
| −7 1 6 | 1.3699 | 68.43 | 2 | 1766.6 | 5.5 | 319.6 | 14.7 |
| −5 5 6 | 1.3695 | 68.45 | 2 | 1766.6 | 5.5 | 319.7 | 14.7 |
| −4 1 9 | 1.3695 | 68.45 | 2 | 1766.4 | 5.5 | 319.7 | 14.7 |

## Ordering F3-596

The static cell, in P1 and unrelaxed in DFT, has a = 12.844, b = 13.028 and c = 14.246 Å, with α = 75.3°, β = 85.6° and γ = 73.7°. The thermal strain comes from the learned potential's phonons in twelve strained cells. To first order it is the elastic compliance times Σ E·γ/V, where E is a mode's energy with its zero-point part, γ its Grüneisen tensor and V the volume. At 300 K that gives 1.08%, 0.45% and 0.33% along a, b and c. The cell then has a = 12.984, b = 13.087 and c = 14.293 Å, with α = 74.6°, β = 85.2° and γ = 72.9°, which is 1.2% larger in volume. The fractional coordinates are left as the static cell's.

### Thermal motion

An atom of mass m has U = Σ E·e·e*/(m·ω²), averaged over the mesh's wave vectors and summed over the branches, where E is a mode's energy with its zero-point part and e the atom's part of its eigenvector. These come from the learned potential's harmonic phonons, on a mesh of 6×8×6. A finite mesh misses a little of the longest waves' motion. At 300 K the distinct sites have the following, in Å², with B = 8π²U for the mean.

| Element and Wyckoff letter | x | y | z | Least U | Middle | Greatest | Mean U | B |
| --- | --- | --- | --- | --- | --- | --- | --- | --- |
| Eu a | 0.8333 | 0.8342 | 0.1662 | 0.0234 | 0.0259 | 0.0264 | 0.0252 | 1.99 |
| Yb a | 0.2411 | 0.1299 | 0.0925 | 0.0253 | 0.0277 | 0.0292 | 0.0274 | 2.16 |
| Eu a | 0.5368 | 0.9803 | 0.1293 | 0.0244 | 0.0249 | 0.0268 | 0.0254 | 2.00 |
| Eu a | 0.9990 | 0.0002 | 0.9992 | 0.0243 | 0.0252 | 0.0270 | 0.0255 | 2.01 |
| Yb a | 0.9450 | 0.2763 | 0.0558 | 0.0256 | 0.0285 | 0.0297 | 0.0280 | 2.21 |
| Eu a | 0.7808 | 0.1107 | 0.2233 | 0.0245 | 0.0255 | 0.0283 | 0.0261 | 2.06 |
| Yb a | 0.7040 | 0.1480 | 0.9644 | 0.0258 | 0.0265 | 0.0297 | 0.0273 | 2.16 |
| Eu a | 0.0748 | 0.9622 | 0.2566 | 0.0253 | 0.0258 | 0.0279 | 0.0263 | 2.08 |
| Eu a | 0.5916 | 0.7039 | 0.0733 | 0.0245 | 0.0252 | 0.0276 | 0.0258 | 2.03 |
| Yb a | 0.7410 | 0.6299 | 0.5911 | 0.0252 | 0.0277 | 0.0289 | 0.0273 | 2.15 |
| Yb a | 0.4616 | 0.0199 | 0.8695 | 0.0257 | 0.0274 | 0.0301 | 0.0277 | 2.19 |
| Eu a | 0.0368 | 0.4818 | 0.6309 | 0.0236 | 0.0253 | 0.0265 | 0.0251 | 1.98 |
| Eu a | 0.1124 | 0.4436 | 0.8897 | 0.0247 | 0.0252 | 0.0276 | 0.0258 | 2.04 |
| Eu a | 0.6650 | 0.6674 | 0.3323 | 0.0247 | 0.0253 | 0.0264 | 0.0255 | 2.01 |
| Eu a | 0.4445 | 0.7787 | 0.5538 | 0.0226 | 0.0250 | 0.0284 | 0.0254 | 2.00 |
| Eu a | 0.0556 | 0.7229 | 0.9432 | 0.0239 | 0.0261 | 0.0266 | 0.0255 | 2.01 |
| Yb a | 0.8526 | 0.0748 | 0.4819 | 0.0255 | 0.0270 | 0.0321 | 0.0282 | 2.23 |
| Eu a | 0.6850 | 0.9078 | 0.6471 | 0.0231 | 0.0247 | 0.0274 | 0.0251 | 1.98 |
| Eu a | 0.8154 | 0.5928 | 0.8501 | 0.0232 | 0.0247 | 0.0276 | 0.0252 | 1.99 |
| Yb a | 0.9249 | 0.0370 | 0.7411 | 0.0256 | 0.0265 | 0.0278 | 0.0267 | 2.10 |
| Sm a | 0.2216 | 0.8906 | 0.7759 | 0.0259 | 0.0265 | 0.0276 | 0.0267 | 2.11 |
| Eu a | 0.2037 | 0.6471 | 0.4626 | 0.0236 | 0.0256 | 0.0279 | 0.0257 | 2.03 |
| Yb a | 0.9817 | 0.7602 | 0.6838 | 0.0231 | 0.0269 | 0.0288 | 0.0263 | 2.08 |
| Eu a | 0.5753 | 0.4630 | 0.7600 | 0.0245 | 0.0254 | 0.0273 | 0.0257 | 2.03 |
| Eu a | 0.0928 | 0.2032 | 0.5752 | 0.0237 | 0.0259 | 0.0273 | 0.0257 | 2.03 |
| Eu a | 0.9624 | 0.5180 | 0.3711 | 0.0233 | 0.0256 | 0.0266 | 0.0252 | 1.99 |
| Eu a | 0.8887 | 0.5552 | 0.1107 | 0.0243 | 0.0252 | 0.0281 | 0.0259 | 2.04 |
| Eu a | 0.3690 | 0.8139 | 0.2951 | 0.0223 | 0.0241 | 0.0285 | 0.0250 | 1.97 |
| Eu a | 0.1297 | 0.6848 | 0.2029 | 0.0235 | 0.0260 | 0.0283 | 0.0259 | 2.05 |
| Sm a | 0.3332 | 0.3324 | 0.6682 | 0.0259 | 0.0271 | 0.0294 | 0.0275 | 2.17 |
| Eu a | 0.5572 | 0.2207 | 0.4460 | 0.0247 | 0.0264 | 0.0279 | 0.0264 | 2.08 |
| Yb a | 0.3526 | 0.5745 | 0.9815 | 0.0260 | 0.0267 | 0.0277 | 0.0268 | 2.12 |
| Eu a | 0.1862 | 0.4069 | 0.1492 | 0.0241 | 0.0266 | 0.0272 | 0.0260 | 2.05 |
| Sm a | 0.3160 | 0.0907 | 0.3519 | 0.0259 | 0.0268 | 0.0284 | 0.0271 | 2.14 |
| Yb a | 0.4261 | 0.5364 | 0.2411 | 0.0263 | 0.0274 | 0.0301 | 0.0279 | 2.20 |
| Yb a | 0.7230 | 0.3881 | 0.2800 | 0.0260 | 0.0292 | 0.0306 | 0.0286 | 2.26 |
| Eu a | 0.7963 | 0.3509 | 0.5388 | 0.0233 | 0.0250 | 0.0274 | 0.0252 | 1.99 |
| Eu a | 0.6126 | 0.9445 | 0.3875 | 0.0245 | 0.0253 | 0.0265 | 0.0254 | 2.01 |
| Sm a | 0.4839 | 0.2580 | 0.1865 | 0.0267 | 0.0318 | 0.0324 | 0.0303 | 2.39 |
| Eu a | 0.9085 | 0.7978 | 0.4251 | 0.0231 | 0.0244 | 0.0262 | 0.0246 | 1.94 |
| Eu a | 0.7582 | 0.8705 | 0.9069 | 0.0226 | 0.0249 | 0.0264 | 0.0246 | 1.95 |
| Yb a | 0.3888 | 0.0557 | 0.6104 | 0.0253 | 0.0272 | 0.0291 | 0.0272 | 2.15 |
| Yb a | 0.8710 | 0.3138 | 0.7969 | 0.0254 | 0.0267 | 0.0290 | 0.0270 | 2.13 |
| Eu a | 0.6298 | 0.1852 | 0.7045 | 0.0236 | 0.0263 | 0.0284 | 0.0261 | 2.06 |
| Sm a | 0.5003 | 0.4992 | 0.5003 | 0.0259 | 0.0272 | 0.0301 | 0.0277 | 2.19 |
| Yb a | 0.6497 | 0.4264 | 0.0196 | 0.0252 | 0.0285 | 0.0319 | 0.0285 | 2.25 |
| Yb a | 0.2782 | 0.6123 | 0.7215 | 0.0250 | 0.0271 | 0.0281 | 0.0267 | 2.11 |
| Eu a | 0.2948 | 0.8529 | 0.0356 | 0.0229 | 0.0238 | 0.0255 | 0.0241 | 1.90 |
| Eu a | 0.5181 | 0.7418 | 0.8134 | 0.0236 | 0.0259 | 0.0282 | 0.0259 | 2.05 |
| Sm a | 0.4084 | 0.2967 | 0.9272 | 0.0255 | 0.0265 | 0.0302 | 0.0274 | 2.16 |
| Sm a | 0.2609 | 0.3683 | 0.4084 | 0.0258 | 0.0284 | 0.0301 | 0.0281 | 2.22 |
| Eu a | 0.1653 | 0.1660 | 0.8345 | 0.0235 | 0.0265 | 0.0277 | 0.0259 | 2.05 |
| Sm a | 0.1478 | 0.9257 | 0.5164 | 0.0279 | 0.0292 | 0.0310 | 0.0294 | 2.32 |
| Yb a | 0.0198 | 0.2386 | 0.3150 | 0.0259 | 0.0286 | 0.0292 | 0.0279 | 2.20 |

| T (K) | Mean U of Eu | Mean U of Yb | Mean U of Sm |
| --- | --- | --- | --- |
| 0 | 0.0022 | 0.0021 | 0.0023 |
| 100 | 0.0087 | 0.0094 | 0.0096 |
| 200 | 0.0171 | 0.0184 | 0.0187 |
| 300 | 0.0255 | 0.0275 | 0.0280 |
| 400 | 0.0340 | 0.0366 | 0.0373 |
| 600 | 0.0509 | 0.0548 | 0.0559 |
| 900 | 0.0763 | 0.0822 | 0.0838 |

### The strongest X-ray line, worked through

For 1 3 4, d = 3.0973 Å, so 2θ = 28.80° and sin θ/λ = 0.1614 per Å. Each element's sum is over its atoms in the calculated cell of 54, and holds their phases and thermal factors.

| Element | f (electrons) | Sum, real part | Imaginary part |
| --- | --- | --- | --- |
| Eu | 54.44 | 28.461 | −0.218 |
| Yb | 61.93 | 15.113 | 0.064 |
| Sm | 53.38 | 7.536 | −0.023 |

Adding f times each sum gives |F| = 2887.7 electrons. The line's strength is |F|² times the number of equivalent reflections, 2, times the Lorentz and polarisation factor (1 + cos²2θ)/(sin²θ·cos θ) = 29.5. Neutrons have the same form without the factor 1 + cos²2θ.

### Lines

From 2θ = 3.1° to 70°, 95 distinct reflections reach 1% of the strongest for X-rays or for neutrons. Reflections that overlap are listed apart.

| h k l | d (Å) | 2θ (°) | Equivalents | X-ray F (electrons) | X-ray strength (strongest = 100) | Neutron F (fm) | Neutron strength (strongest = 100) |
| --- | --- | --- | --- | --- | --- | --- | --- |
| 0 0 1 | 13.7808 | 6.41 | 2 | 21.3 | 0.1 | 27.7 | 9.2 |
| 1 0 0 | 12.4124 | 7.12 | 2 | 21.8 | 0.1 | 49.2 | 23.6 |
| 0 1 1 | 10.5042 | 8.41 | 2 | 23.7 | 0.1 | 12.7 | 1.1 |
| 1 1 0 | 10.2270 | 8.64 | 2 | 38.5 | 0.2 | 30.2 | 6.1 |
| 1 0 1 | 9.2564 | 9.55 | 2 | 14.1 | 0.0 | 21.5 | 2.5 |
| 1 1 1 | 9.2387 | 9.57 | 2 | 19.3 | 0.0 | 23.6 | 3.0 |
| 1 0 −1 | 9.1897 | 9.62 | 2 | 16.9 | 0.0 | 15.8 | 1.3 |
| 0 1 −1 | 8.1341 | 10.87 | 2 | 34.1 | 0.1 | 23.1 | 2.2 |
| 1 −1 0 | 7.6548 | 11.55 | 2 | 16.8 | 0.0 | 41.4 | 6.4 |
| 1 1 −1 | 7.4666 | 11.84 | 2 | 30.1 | 0.1 | 28.2 | 2.8 |
| 0 1 2 | 6.7675 | 13.07 | 2 | 25.0 | 0.0 | 23.4 | 1.6 |
| 1 1 2 | 6.4016 | 13.82 | 2 | 18.7 | 0.0 | 24.3 | 1.5 |
| 1 2 1 | 6.2738 | 14.11 | 2 | 28.7 | 0.0 | 24.7 | 1.5 |
| 1 2 0 | 6.1690 | 14.35 | 2 | 62.4 | 0.2 | 66.5 | 10.7 |
| 0 2 1 | 6.1422 | 14.41 | 2 | 24.0 | 0.0 | 42.6 | 4.4 |
| 0 2 0 | 6.0532 | 14.62 | 2 | 38.7 | 0.1 | 45.8 | 4.9 |
| 2 1 1 | 6.0467 | 14.64 | 2 | 29.9 | 0.0 | 34.3 | 2.7 |
| 1 0 2 | 6.0431 | 14.65 | 2 | 25.0 | 0.0 | 25.7 | 1.5 |
| 2 0 1 | 5.6743 | 15.60 | 2 | 24.8 | 0.0 | 25.8 | 1.4 |
| 0 2 2 | 5.2521 | 16.87 | 2 | 17.9 | 0.0 | 24.4 | 1.1 |
| 2 2 0 | 5.1135 | 17.33 | 2 | 37.7 | 0.0 | 44.9 | 3.4 |
| 2 −1 0 | 4.9819 | 17.79 | 2 | 22.7 | 0.0 | 42.3 | 2.8 |
| −1 2 1 | 4.9637 | 17.86 | 2 | 16.6 | 0.0 | 40.8 | 2.6 |
| −2 1 1 | 4.8393 | 18.32 | 2 | 37.1 | 0.0 | 44.8 | 3.0 |
| 1 −1 2 | 4.7668 | 18.60 | 2 | 32.1 | 0.0 | 34.8 | 1.8 |
| 2 0 −2 | 4.5948 | 19.30 | 2 | 32.3 | 0.0 | 34.5 | 1.6 |
| 0 0 3 | 4.5936 | 19.31 | 2 | 31.3 | 0.0 | 27.8 | 1.0 |
| 1 1 3 | 4.5825 | 19.35 | 2 | 21.9 | 0.0 | 42.4 | 2.4 |
| 2 2 −1 | 4.4842 | 19.78 | 2 | 23.6 | 0.0 | 42.6 | 2.3 |
| 3 1 −1 | 3.9991 | 22.21 | 2 | 18.0 | 0.0 | 47.3 | 2.3 |
| 2 1 3 | 3.9814 | 22.31 | 2 | 18.0 | 0.0 | 39.8 | 1.6 |
| −1 2 3 | 3.7588 | 23.65 | 2 | 34.2 | 0.0 | 34.3 | 1.1 |
| 2 0 3 | 3.7052 | 24.00 | 2 | 16.2 | 0.0 | 47.1 | 2.0 |
| 3 2 −1 | 3.6572 | 24.32 | 2 | 18.4 | 0.0 | 40.5 | 1.4 |
| −1 3 1 | 3.6411 | 24.43 | 2 | 26.5 | 0.0 | 48.5 | 2.0 |
| 0 1 4 | 3.5585 | 25.00 | 2 | 60.5 | 0.1 | 64.3 | 3.4 |
| −3 1 1 | 3.5580 | 25.01 | 2 | 60.0 | 0.1 | 64.3 | 3.4 |
| 1 1 4 | 3.5057 | 25.39 | 2 | 38.0 | 0.0 | 43.2 | 1.5 |
| 3 3 0 | 3.4090 | 26.12 | 2 | 20.6 | 0.0 | 40.2 | 1.2 |
| −1 1 4 | 3.3416 | 26.66 | 2 | 36.9 | 0.0 | 44.8 | 1.5 |
| 3 2 3 | 3.3030 | 26.97 | 2 | 34.9 | 0.0 | 44.5 | 1.4 |
| 2 2 4 | 3.2008 | 27.85 | 2 | 16.9 | 0.0 | 40.0 | 1.1 |
| 1 4 0 | 3.1521 | 28.29 | 2 | 16.6 | 0.0 | 45.7 | 1.4 |
| 0 1 −4 | 3.1132 | 28.65 | 2 | 26.1 | 0.0 | 46.7 | 1.4 |
| 1 3 4 | 3.0973 | 28.80 | 2 | 2887.7 | 100.0 | 399.4 | 100.0 |
| 4 1 −1 | 3.0965 | 28.81 | 2 | 2887.9 | 100.0 | 399.3 | 99.9 |
| 3 0 3 | 3.0855 | 28.91 | 2 | 2884.7 | 99.0 | 399.1 | 99.1 |
| 2 4 0 | 3.0845 | 28.92 | 2 | 2886.0 | 99.0 | 399.5 | 99.2 |
| −2 3 1 | 3.0680 | 29.08 | 2 | 2880.0 | 97.4 | 398.9 | 97.9 |
| 1 1 −4 | 3.0678 | 29.08 | 2 | 2879.6 | 97.4 | 399.0 | 98.0 |
| 1 −2 3 | 3.0632 | 29.13 | 2 | 34.7 | 0.0 | 43.6 | 1.2 |
| 0 3 4 | 3.0241 | 29.51 | 2 | 16.4 | 0.0 | 45.7 | 1.2 |
| 2 3 4 | 2.9865 | 29.89 | 2 | 35.5 | 0.0 | 48.0 | 1.3 |
| 2 1 −4 | 2.8593 | 31.26 | 2 | 18.9 | 0.0 | 46.1 | 1.1 |
| 3 4 0 | 2.8565 | 31.29 | 2 | 29.0 | 0.0 | 47.4 | 1.2 |
| 4 2 3 | 2.7806 | 32.17 | 2 | 62.6 | 0.0 | 63.0 | 2.0 |
| 2 −2 3 | 2.7390 | 32.67 | 2 | 62.5 | 0.0 | 63.0 | 2.0 |
| 2 5 4 | 2.3436 | 38.38 | 2 | 58.7 | 0.0 | 60.9 | 1.4 |
| 5 3 −1 | 2.3431 | 38.39 | 2 | 58.4 | 0.0 | 60.9 | 1.4 |
| −1 5 1 | 2.3184 | 38.81 | 2 | 58.2 | 0.0 | 60.8 | 1.3 |
| 2 3 −4 | 2.3181 | 38.82 | 2 | 58.7 | 0.0 | 60.9 | 1.3 |
| 5 4 3 | 2.2023 | 40.95 | 2 | 2524.4 | 35.5 | 378.7 | 47.0 |
| −3 2 5 | 2.1776 | 41.43 | 2 | 2507.0 | 34.1 | 377.3 | 45.7 |
| 1 −4 3 | 2.1611 | 41.76 | 2 | 2500.2 | 33.3 | 377.1 | 45.0 |
| 3 6 0 | 2.0563 | 44.00 | 2 | 59.0 | 0.0 | 59.6 | 1.0 |
| 4 3 7 | 1.7894 | 51.00 | 2 | 2223.2 | 16.8 | 357.9 | 28.8 |
| 7 1 2 | 1.7891 | 51.01 | 2 | 2223.9 | 16.8 | 357.8 | 28.7 |
| 3 7 4 | 1.7890 | 51.01 | 2 | 2225.5 | 16.8 | 358.4 | 28.8 |
| 6 5 −1 | 1.7887 | 51.02 | 2 | 2225.8 | 16.8 | 358.4 | 28.8 |
| 0 2 8 | 1.7792 | 51.31 | 2 | 2213.0 | 16.4 | 357.1 | 28.4 |
| −1 6 5 | 1.7791 | 51.31 | 2 | 2214.5 | 16.4 | 357.3 | 28.4 |
| −6 2 2 | 1.7790 | 51.32 | 2 | 2214.0 | 16.4 | 356.9 | 28.3 |
| 5 2 −5 | 1.7788 | 51.32 | 2 | 2214.5 | 16.4 | 357.3 | 28.4 |
| 2 −1 7 | 1.7725 | 51.52 | 2 | 2208.6 | 16.2 | 356.8 | 28.1 |
| 5 −3 2 | 1.7724 | 51.52 | 2 | 2209.3 | 16.2 | 356.6 | 28.1 |
| 0 7 1 | 1.7722 | 51.53 | 2 | 2211.2 | 16.2 | 357.2 | 28.2 |
| 3 5 −4 | 1.7720 | 51.53 | 2 | 2210.9 | 16.2 | 357.3 | 28.2 |
| 2 6 8 | 1.5486 | 59.66 | 2 | 1981.8 | 9.3 | 338.8 | 20.1 |
| 8 2 −2 | 1.5482 | 59.67 | 2 | 1982.7 | 9.3 | 338.7 | 20.1 |
| 6 0 6 | 1.5427 | 59.91 | 2 | 1976.1 | 9.2 | 338.0 | 19.9 |
| 4 8 0 | 1.5422 | 59.93 | 2 | 1979.9 | 9.2 | 339.1 | 20.0 |
| −4 6 2 | 1.5340 | 60.29 | 2 | 1966.6 | 9.0 | 337.2 | 19.6 |
| 2 2 −8 | 1.5339 | 60.29 | 2 | 1965.7 | 9.0 | 337.4 | 19.6 |
| 6 7 7 | 1.3914 | 67.23 | 2 | 1791.4 | 5.9 | 321.9 | 15.2 |
| 9 5 2 | 1.3911 | 67.24 | 2 | 1792.0 | 5.9 | 321.8 | 15.2 |
| 8 4 6 | 1.3903 | 67.29 | 2 | 1789.5 | 5.9 | 321.4 | 15.2 |
| 7 8 3 | 1.3900 | 67.31 | 2 | 1792.1 | 5.9 | 322.2 | 15.3 |
| −2 5 9 | 1.3789 | 67.92 | 2 | 1771.0 | 5.6 | 319.6 | 14.8 |
| −7 1 6 | 1.3787 | 67.94 | 2 | 1771.6 | 5.6 | 319.5 | 14.8 |
| −5 5 6 | 1.3762 | 68.07 | 2 | 1768.2 | 5.6 | 319.1 | 14.7 |
| −4 1 9 | 1.3762 | 68.08 | 2 | 1767.6 | 5.6 | 319.3 | 14.7 |
| 4 −4 6 | 1.3695 | 68.45 | 2 | 1762.4 | 5.5 | 318.7 | 14.6 |
| 1 8 −3 | 1.3692 | 68.47 | 2 | 1764.9 | 5.5 | 319.5 | 14.6 |
| 3 −7 2 | 1.3679 | 68.55 | 2 | 1761.4 | 5.5 | 318.7 | 14.6 |
| 0 5 −7 | 1.3678 | 68.55 | 2 | 1760.8 | 5.5 | 318.9 | 14.6 |

## Ordering F3-866

The static cell, in P1 and unrelaxed in DFT, has a = 12.844, b = 13.028 and c = 14.246 Å, with α = 75.3°, β = 85.6° and γ = 73.7°. The thermal strain comes from the learned potential's phonons in twelve strained cells. To first order it is the elastic compliance times Σ E·γ/V, where E is a mode's energy with its zero-point part, γ its Grüneisen tensor and V the volume. At 300 K that gives 0.04%, 0.42% and 0.27% along a, b and c. The cell then has a = 12.850, b = 13.083 and c = 14.285 Å, with α = 75.6°, β = 85.6° and γ = 73.9°, which is 1.0% larger in volume. The fractional coordinates are left as the static cell's.

### Thermal motion

An atom of mass m has U = Σ E·e·e*/(m·ω²), averaged over the mesh's wave vectors and summed over the branches, where E is a mode's energy with its zero-point part and e the atom's part of its eigenvector. These come from the learned potential's harmonic phonons, on a mesh of 6×8×6. A finite mesh misses a little of the longest waves' motion. At 300 K the distinct sites have the following, in Å², with B = 8π²U for the mean.

| Element and Wyckoff letter | x | y | z | Least U | Middle | Greatest | Mean U | B |
| --- | --- | --- | --- | --- | --- | --- | --- | --- |
| Eu a | 0.8333 | 0.8342 | 0.1662 | 0.0247 | 0.0270 | 0.0287 | 0.0268 | 2.12 |
| Eu a | 0.2411 | 0.1299 | 0.0925 | 0.0229 | 0.0256 | 0.0274 | 0.0253 | 2.00 |
| Eu a | 0.5368 | 0.9803 | 0.1293 | 0.0254 | 0.0259 | 0.0279 | 0.0264 | 2.08 |
| Eu a | 0.9990 | 0.0002 | 0.9992 | 0.0247 | 0.0255 | 0.0274 | 0.0259 | 2.04 |
| Eu a | 0.9450 | 0.2763 | 0.0558 | 0.0237 | 0.0246 | 0.0259 | 0.0247 | 1.95 |
| Eu a | 0.7808 | 0.1107 | 0.2233 | 0.0240 | 0.0244 | 0.0269 | 0.0251 | 1.98 |
| Eu a | 0.7040 | 0.1480 | 0.9644 | 0.0236 | 0.0246 | 0.0269 | 0.0250 | 1.98 |
| Yb a | 0.0748 | 0.9622 | 0.2566 | 0.0249 | 0.0282 | 0.0317 | 0.0283 | 2.23 |
| Sm a | 0.5916 | 0.7039 | 0.0733 | 0.0262 | 0.0265 | 0.0279 | 0.0269 | 2.12 |
| Sm a | 0.7410 | 0.6299 | 0.5911 | 0.0273 | 0.0288 | 0.0312 | 0.0291 | 2.30 |
| Yb a | 0.4616 | 0.0199 | 0.8695 | 0.0266 | 0.0283 | 0.0310 | 0.0286 | 2.26 |
| Sm a | 0.0368 | 0.4818 | 0.6309 | 0.0269 | 0.0273 | 0.0305 | 0.0282 | 2.23 |
| Eu a | 0.1124 | 0.4436 | 0.8897 | 0.0241 | 0.0245 | 0.0260 | 0.0249 | 1.97 |
| Sm a | 0.6650 | 0.6674 | 0.3323 | 0.0263 | 0.0270 | 0.0318 | 0.0284 | 2.24 |
| Eu a | 0.4445 | 0.7787 | 0.5538 | 0.0241 | 0.0257 | 0.0287 | 0.0262 | 2.07 |
| Yb a | 0.0556 | 0.7229 | 0.9432 | 0.0251 | 0.0266 | 0.0298 | 0.0271 | 2.14 |
| Sm a | 0.8526 | 0.0748 | 0.4819 | 0.0247 | 0.0273 | 0.0305 | 0.0275 | 2.17 |
| Eu a | 0.6850 | 0.9078 | 0.6471 | 0.0233 | 0.0238 | 0.0279 | 0.0250 | 1.97 |
| Eu a | 0.8154 | 0.5928 | 0.8501 | 0.0235 | 0.0265 | 0.0285 | 0.0261 | 2.06 |
| Eu a | 0.9249 | 0.0370 | 0.7411 | 0.0247 | 0.0259 | 0.0267 | 0.0258 | 2.03 |
| Yb a | 0.2216 | 0.8906 | 0.7759 | 0.0251 | 0.0268 | 0.0314 | 0.0278 | 2.19 |
| Eu a | 0.2037 | 0.6471 | 0.4626 | 0.0247 | 0.0255 | 0.0275 | 0.0259 | 2.04 |
| Eu a | 0.9817 | 0.7602 | 0.6838 | 0.0236 | 0.0258 | 0.0281 | 0.0258 | 2.04 |
| Yb a | 0.5753 | 0.4630 | 0.7600 | 0.0250 | 0.0281 | 0.0291 | 0.0274 | 2.17 |
| Eu a | 0.0928 | 0.2032 | 0.5752 | 0.0241 | 0.0251 | 0.0283 | 0.0258 | 2.04 |
| Yb a | 0.9624 | 0.5180 | 0.3711 | 0.0247 | 0.0274 | 0.0285 | 0.0269 | 2.12 |
| Eu a | 0.8887 | 0.5552 | 0.1107 | 0.0248 | 0.0261 | 0.0287 | 0.0266 | 2.10 |
| Sm a | 0.3690 | 0.8139 | 0.2951 | 0.0268 | 0.0280 | 0.0322 | 0.0290 | 2.29 |
| Yb a | 0.1297 | 0.6848 | 0.2029 | 0.0260 | 0.0279 | 0.0305 | 0.0281 | 2.22 |
| Sm a | 0.3332 | 0.3324 | 0.6682 | 0.0260 | 0.0289 | 0.0302 | 0.0283 | 2.24 |
| Eu a | 0.5572 | 0.2207 | 0.4460 | 0.0231 | 0.0257 | 0.0277 | 0.0255 | 2.01 |
| Eu a | 0.3526 | 0.5745 | 0.9815 | 0.0236 | 0.0260 | 0.0275 | 0.0257 | 2.03 |
| Eu a | 0.1862 | 0.4069 | 0.1492 | 0.0248 | 0.0266 | 0.0279 | 0.0264 | 2.09 |
| Yb a | 0.3160 | 0.0907 | 0.3519 | 0.0237 | 0.0275 | 0.0280 | 0.0264 | 2.08 |
| Yb a | 0.4261 | 0.5364 | 0.2411 | 0.0266 | 0.0274 | 0.0285 | 0.0275 | 2.17 |
| Eu a | 0.7230 | 0.3881 | 0.2800 | 0.0242 | 0.0262 | 0.0265 | 0.0256 | 2.02 |
| Eu a | 0.7963 | 0.3509 | 0.5388 | 0.0241 | 0.0264 | 0.0271 | 0.0259 | 2.04 |
| Yb a | 0.6126 | 0.9445 | 0.3875 | 0.0243 | 0.0284 | 0.0295 | 0.0274 | 2.16 |
| Eu a | 0.4839 | 0.2580 | 0.1865 | 0.0230 | 0.0246 | 0.0252 | 0.0243 | 1.92 |
| Yb a | 0.9085 | 0.7978 | 0.4251 | 0.0268 | 0.0288 | 0.0314 | 0.0290 | 2.29 |
| Yb a | 0.7582 | 0.8705 | 0.9069 | 0.0250 | 0.0258 | 0.0275 | 0.0261 | 2.06 |
| Eu a | 0.3888 | 0.0557 | 0.6104 | 0.0235 | 0.0246 | 0.0257 | 0.0246 | 1.94 |
| Eu a | 0.8710 | 0.3138 | 0.7969 | 0.0243 | 0.0261 | 0.0263 | 0.0256 | 2.02 |
| Eu a | 0.6298 | 0.1852 | 0.7045 | 0.0233 | 0.0271 | 0.0277 | 0.0260 | 2.05 |
| Sm a | 0.5003 | 0.4992 | 0.5003 | 0.0252 | 0.0289 | 0.0293 | 0.0278 | 2.19 |
| Yb a | 0.6497 | 0.4264 | 0.0196 | 0.0258 | 0.0265 | 0.0293 | 0.0272 | 2.15 |
| Eu a | 0.2782 | 0.6123 | 0.7215 | 0.0245 | 0.0266 | 0.0276 | 0.0262 | 2.07 |
| Yb a | 0.2948 | 0.8529 | 0.0356 | 0.0260 | 0.0296 | 0.0318 | 0.0291 | 2.30 |
| Eu a | 0.5181 | 0.7418 | 0.8134 | 0.0237 | 0.0250 | 0.0282 | 0.0257 | 2.03 |
| Yb a | 0.4084 | 0.2967 | 0.9272 | 0.0242 | 0.0249 | 0.0293 | 0.0262 | 2.07 |
| Eu a | 0.2609 | 0.3683 | 0.4084 | 0.0247 | 0.0257 | 0.0276 | 0.0260 | 2.05 |
| Eu a | 0.1653 | 0.1660 | 0.8345 | 0.0234 | 0.0267 | 0.0284 | 0.0262 | 2.07 |
| Yb a | 0.1478 | 0.9257 | 0.5164 | 0.0261 | 0.0273 | 0.0292 | 0.0275 | 2.17 |
| Eu a | 0.0198 | 0.2386 | 0.3150 | 0.0231 | 0.0243 | 0.0274 | 0.0249 | 1.97 |

| T (K) | Mean U of Eu | Mean U of Yb | Mean U of Sm |
| --- | --- | --- | --- |
| 0 | 0.0022 | 0.0022 | 0.0023 |
| 100 | 0.0088 | 0.0094 | 0.0096 |
| 200 | 0.0172 | 0.0184 | 0.0188 |
| 300 | 0.0257 | 0.0275 | 0.0281 |
| 400 | 0.0342 | 0.0367 | 0.0375 |
| 600 | 0.0512 | 0.0550 | 0.0562 |
| 900 | 0.0767 | 0.0824 | 0.0842 |

### The strongest X-ray line, worked through

For −2 3 1, d = 3.0870 Å, so 2θ = 28.90° and sin θ/λ = 0.1620 per Å. Each element's sum is over its atoms in the calculated cell of 54, and holds their phases and thermal factors.

| Element | f (electrons) | Sum, real part | Imaginary part |
| --- | --- | --- | --- |
| Eu | 54.41 | 28.425 | −0.304 |
| Yb | 61.89 | 15.136 | −0.035 |
| Sm | 53.34 | 7.554 | 0.025 |

Adding f times each sum gives |F| = 2886.3 electrons. The line's strength is |F|² times the number of equivalent reflections, 2, times the Lorentz and polarisation factor (1 + cos²2θ)/(sin²θ·cos θ) = 29.3. Neutrons have the same form without the factor 1 + cos²2θ.

### Lines

From 2θ = 3.1° to 70°, 94 distinct reflections reach 1% of the strongest for X-rays or for neutrons. Reflections that overlap are listed apart.

| h k l | d (Å) | 2θ (°) | Equivalents | X-ray F (electrons) | X-ray strength (strongest = 100) | Neutron F (fm) | Neutron strength (strongest = 100) |
| --- | --- | --- | --- | --- | --- | --- | --- |
| 0 0 1 | 13.8382 | 6.38 | 2 | 20.6 | 0.1 | 35.5 | 15.4 |
| 1 0 0 | 12.3442 | 7.16 | 2 | 20.0 | 0.1 | 25.2 | 6.2 |
| 0 1 0 | 12.2121 | 7.23 | 2 | 36.6 | 0.3 | 31.0 | 9.1 |
| 0 1 1 | 10.4666 | 8.44 | 2 | 4.1 | 0.0 | 27.3 | 5.2 |
| 1 1 0 | 10.1446 | 8.71 | 2 | 21.3 | 0.1 | 24.7 | 4.0 |
| 1 0 1 | 9.2529 | 9.55 | 2 | 31.5 | 0.1 | 28.3 | 4.4 |
| 1 0 −1 | 9.1711 | 9.64 | 2 | 13.8 | 0.0 | 24.2 | 3.1 |
| 1 1 1 | 9.1154 | 9.70 | 2 | 21.4 | 0.1 | 35.9 | 6.9 |
| 0 1 −1 | 8.2404 | 10.73 | 2 | 18.5 | 0.0 | 16.3 | 1.2 |
| 1 −1 0 | 7.7108 | 11.47 | 2 | 48.1 | 0.2 | 48.0 | 8.8 |
| 0 0 2 | 6.9191 | 12.78 | 2 | 45.6 | 0.1 | 44.1 | 6.0 |
| 1 1 2 | 6.3503 | 13.93 | 2 | 45.4 | 0.1 | 52.1 | 7.0 |
| 1 2 0 | 6.1684 | 14.35 | 2 | 34.9 | 0.1 | 58.5 | 8.4 |
| 0 2 0 | 6.1060 | 14.49 | 2 | 40.6 | 0.1 | 36.1 | 3.1 |
| −1 1 2 | 5.5626 | 15.92 | 2 | 22.1 | 0.0 | 29.1 | 1.7 |
| 1 1 −2 | 5.2405 | 16.91 | 2 | 46.8 | 0.1 | 43.9 | 3.4 |
| 0 2 2 | 5.2333 | 16.93 | 2 | 47.7 | 0.1 | 52.5 | 4.9 |
| 2 2 0 | 5.0723 | 17.47 | 2 | 40.9 | 0.1 | 34.8 | 2.0 |
| −1 2 1 | 4.9867 | 17.77 | 2 | 49.8 | 0.1 | 47.2 | 3.6 |
| −2 1 1 | 4.8399 | 18.32 | 2 | 41.8 | 0.1 | 35.5 | 1.9 |
| 2 0 2 | 4.6265 | 19.17 | 2 | 34.8 | 0.0 | 28.7 | 1.1 |
| 2 −1 1 | 4.5706 | 19.41 | 2 | 49.1 | 0.1 | 52.2 | 3.7 |
| 2 2 2 | 4.5577 | 19.46 | 2 | 21.7 | 0.0 | 29.3 | 1.2 |
| 1 −2 1 | 4.4193 | 20.08 | 2 | 21.3 | 0.0 | 28.8 | 1.0 |
| 0 2 3 | 4.1876 | 21.20 | 2 | 22.2 | 0.0 | 34.7 | 1.4 |
| 1 3 2 | 4.0777 | 21.78 | 2 | 47.9 | 0.1 | 43.5 | 2.0 |
| 2 1 3 | 3.9582 | 22.44 | 2 | 47.9 | 0.0 | 46.1 | 2.2 |
| 3 0 1 | 3.9537 | 22.47 | 2 | 43.9 | 0.0 | 42.5 | 1.8 |
| 1 1 −3 | 3.9095 | 22.73 | 2 | 25.0 | 0.0 | 35.2 | 1.2 |
| 2 −1 2 | 3.8888 | 22.85 | 2 | 24.1 | 0.0 | 34.6 | 1.2 |
| 1 3 −1 | 3.7801 | 23.52 | 2 | 25.7 | 0.0 | 35.6 | 1.2 |
| 2 2 −2 | 3.7431 | 23.75 | 2 | 44.1 | 0.0 | 50.6 | 2.3 |
| 3 2 −1 | 3.6342 | 24.47 | 2 | 43.7 | 0.0 | 45.3 | 1.8 |
| 0 1 4 | 3.5564 | 25.02 | 2 | 36.8 | 0.0 | 57.2 | 2.7 |
| −3 1 1 | 3.5543 | 25.03 | 2 | 36.1 | 0.0 | 56.9 | 2.7 |
| 3 0 2 | 3.5506 | 25.06 | 2 | 34.0 | 0.0 | 36.7 | 1.1 |
| 3 0 −2 | 3.5228 | 25.26 | 2 | 28.5 | 0.0 | 35.6 | 1.0 |
| 3 3 0 | 3.3815 | 26.33 | 2 | 47.8 | 0.0 | 46.6 | 1.6 |
| 1 3 −2 | 3.2590 | 27.34 | 2 | 46.2 | 0.0 | 50.8 | 1.8 |
| 2 2 4 | 3.1752 | 28.08 | 2 | 45.6 | 0.0 | 45.8 | 1.4 |
| 4 1 1 | 3.1701 | 28.13 | 2 | 44.3 | 0.0 | 42.5 | 1.2 |
| 2 4 2 | 3.1128 | 28.65 | 2 | 41.0 | 0.0 | 41.7 | 1.1 |
| 1 1 −4 | 3.0877 | 28.89 | 2 | 2885.5 | 100.0 | 399.2 | 99.9 |
| −2 3 1 | 3.0870 | 28.90 | 2 | 2886.3 | 100.0 | 399.4 | 100.0 |
| 3 0 3 | 3.0843 | 28.93 | 2 | 2883.2 | 99.6 | 399.1 | 99.7 |
| 2 4 0 | 3.0842 | 28.93 | 2 | 2883.9 | 99.6 | 399.1 | 99.7 |
| 1 3 4 | 3.0743 | 29.02 | 2 | 2880.2 | 98.7 | 398.8 | 98.9 |
| 4 1 −1 | 3.0723 | 29.04 | 2 | 2879.5 | 98.5 | 398.8 | 98.8 |
| 3 0 −3 | 3.0570 | 29.19 | 2 | 48.0 | 0.0 | 50.5 | 1.6 |
| 2 0 −4 | 3.0064 | 29.69 | 2 | 48.2 | 0.0 | 45.8 | 1.2 |
| 3 −2 1 | 2.9149 | 30.65 | 2 | 42.7 | 0.0 | 49.3 | 1.4 |
| 4 3 1 | 2.8971 | 30.84 | 2 | 50.1 | 0.0 | 50.8 | 1.4 |
| 2 −2 3 | 2.7688 | 32.31 | 2 | 37.2 | 0.0 | 55.6 | 1.6 |
| 4 2 3 | 2.7486 | 32.55 | 2 | 37.4 | 0.0 | 55.4 | 1.5 |
| 0 3 −3 | 2.7468 | 32.57 | 2 | 50.3 | 0.0 | 45.4 | 1.0 |
| −1 4 3 | 2.6558 | 33.72 | 2 | 45.5 | 0.0 | 49.0 | 1.1 |
| 3 2 5 | 2.4576 | 36.53 | 2 | 48.8 | 0.0 | 49.7 | 1.0 |
| 2 3 −4 | 2.3359 | 38.51 | 2 | 33.8 | 0.0 | 53.9 | 1.1 |
| −1 5 1 | 2.3358 | 38.51 | 2 | 33.4 | 0.0 | 53.7 | 1.1 |
| 2 5 4 | 2.3243 | 38.71 | 2 | 34.2 | 0.0 | 53.7 | 1.1 |
| 5 3 −1 | 2.3231 | 38.73 | 2 | 33.5 | 0.0 | 53.5 | 1.0 |
| 1 −4 3 | 2.1909 | 41.17 | 2 | 2518.8 | 35.2 | 378.5 | 46.8 |
| −3 2 5 | 2.1753 | 41.48 | 2 | 2507.2 | 34.3 | 377.4 | 45.9 |
| 5 4 3 | 2.1710 | 41.56 | 2 | 2499.5 | 33.9 | 376.5 | 45.5 |
| 2 −1 7 | 1.7844 | 51.15 | 2 | 2219.0 | 16.7 | 357.6 | 28.7 |
| 0 7 1 | 1.7840 | 51.16 | 2 | 2221.4 | 16.8 | 358.0 | 28.8 |
| 3 5 −4 | 1.7839 | 51.16 | 2 | 2219.6 | 16.7 | 357.6 | 28.7 |
| 5 −3 2 | 1.7837 | 51.17 | 2 | 2220.0 | 16.7 | 358.0 | 28.8 |
| 0 2 8 | 1.7782 | 51.34 | 2 | 2212.4 | 16.5 | 356.8 | 28.4 |
| −1 6 5 | 1.7779 | 51.35 | 2 | 2214.2 | 16.5 | 357.2 | 28.5 |
| 5 2 −5 | 1.7774 | 51.36 | 2 | 2212.1 | 16.5 | 356.8 | 28.4 |
| −6 2 2 | 1.7771 | 51.37 | 2 | 2212.9 | 16.5 | 357.2 | 28.5 |
| 4 3 7 | 1.7764 | 51.40 | 2 | 2207.5 | 16.4 | 356.3 | 28.3 |
| 3 7 4 | 1.7762 | 51.40 | 2 | 2209.1 | 16.4 | 356.5 | 28.3 |
| 6 5 −1 | 1.7755 | 51.42 | 2 | 2207.7 | 16.4 | 356.3 | 28.3 |
| 7 1 2 | 1.7754 | 51.43 | 2 | 2207.4 | 16.3 | 356.5 | 28.3 |
| 2 2 −8 | 1.5439 | 59.86 | 2 | 1977.7 | 9.3 | 338.2 | 20.0 |
| −4 6 2 | 1.5435 | 59.88 | 2 | 1980.1 | 9.3 | 339.0 | 20.1 |
| 6 0 6 | 1.5422 | 59.93 | 2 | 1972.3 | 9.2 | 337.8 | 20.0 |
| 4 8 0 | 1.5421 | 59.94 | 2 | 1974.1 | 9.2 | 337.9 | 20.0 |
| 2 6 8 | 1.5372 | 60.15 | 2 | 1965.9 | 9.1 | 336.8 | 19.7 |
| 8 2 −2 | 1.5362 | 60.19 | 2 | 1964.6 | 9.1 | 336.9 | 19.7 |
| 0 5 −7 | 1.3848 | 67.60 | 2 | 1784.1 | 5.8 | 321.2 | 15.2 |
| 3 −7 2 | 1.3846 | 67.61 | 2 | 1785.8 | 5.8 | 321.7 | 15.2 |
| 4 −4 6 | 1.3844 | 67.62 | 2 | 1783.1 | 5.8 | 321.2 | 15.2 |
| 1 8 −3 | 1.3844 | 67.62 | 2 | 1784.3 | 5.8 | 321.3 | 15.2 |
| −4 1 9 | 1.3769 | 68.04 | 2 | 1770.5 | 5.6 | 319.3 | 14.9 |
| −5 5 6 | 1.3767 | 68.05 | 2 | 1772.1 | 5.7 | 319.8 | 14.9 |
| −2 5 9 | 1.3758 | 68.10 | 2 | 1768.7 | 5.6 | 319.1 | 14.8 |
| −7 1 6 | 1.3753 | 68.13 | 2 | 1767.9 | 5.6 | 319.1 | 14.8 |
| 8 4 6 | 1.3743 | 68.18 | 2 | 1759.4 | 5.5 | 317.9 | 14.7 |
| 7 8 3 | 1.3743 | 68.18 | 2 | 1760.5 | 5.6 | 318.0 | 14.7 |
| 6 7 7 | 1.3736 | 68.22 | 2 | 1758.7 | 5.5 | 317.7 | 14.6 |
| 9 5 2 | 1.3731 | 68.25 | 2 | 1757.9 | 5.5 | 317.7 | 14.6 |

## Limits

Texture, absorption, anomalous scattering and diffuse scattering are left out. Each ordering is periodic, so lines that come only from its order would be weaker, broader or absent in a disordered sample. The neutron pattern is the nuclei's alone, with no magnetic lines. Neutrons are strongly absorbed by natural Eu and Sm, and that absorption is left out.


DFT did not relax ordering F3-333, so its peaks' angles, and their shifts in the learned potential's cell, are for a cell that
  isn't at DFT's minimum.